# Thermal conductivity of the lattice: Mn3VSb3O13, polymorph F3

The DFT runs are in VASP (r²SCAN+rVV10).

The nominal charges in Mn3VSb3O13 are Mn +2, V +5, Sb +5 and O -2.

The phonons here are calculated in the learned interatomic potential that was used for the structure search.

Phonons carry heat in two ways. Each mode travels as a particle until it is scattered, which gives κ = Σ c·v·v·τ/V from its heat capacity c, group velocity v and lifetime τ. Where branches lie closer together than their widths, heat also passes between them like a wave. That second part, the coherence, comes from the terms of the Green–Kubo formula that join two different branches at one wave vector, each weighted by a Lorentzian of their difference in frequency with the sum of their widths. It is negligible in simple crystals, but its share grows with temperature, and it can dominate in large or soft cells. Both need the modes' widths, and so the cubic part of the energy.

Polymorph F3's values are those of ordering F3-1 (P1, 20 atoms) alone. It stands for 100% of the weight at 300 K, which is its own and that of any other orderings that weren't calculated and are assigned to it. It is periodic, so disorder among the sites isn't included.

## Polymorph F3

The structure (20 atoms in the primitive cell) is at rest in the potential, and its harmonic constants come from a supercell of 3560 atoms.

### How anharmonic it is

Six supercells were drawn at each temperature from the harmonic phonons' own distribution of displacements, with zero-point motion and without modes under 0.3 THz. The measure is the rms of the force that the harmonic constants miss, over the rms of the whole force. The test's supercell is smaller than the phonons', and has harmonic constants of its own. Perturbation theory is taken here to be rough where that passes 0.4.

| T (K) | All atoms | O | V | Mn | Sb |
| --- | --- | --- | --- | --- | --- |
| 100 | 0.162 | 0.153 | 0.167 | 0.181 | 0.177 |
| 300 | 0.204 | 0.192 | 0.193 | 0.263 | 0.209 |
| 600 | 0.254 | 0.241 | 0.250 | 0.321 | 0.257 |

### Third-order force constants

Each atom of the primitive cell was moved by ±0.03 Å along each axis, together with each atom within 4.78 Å of it, in a supercell of 160 atoms. That took 27,144 supercells. From the force F on a third atom, Φ = −[F(+,+) − F(+,−) − F(−,+) + F(−,−)]/(4h²), where h is the step. The constants were kept for the 13,664 ordered sets of three atoms, the first in the primitive cell, that all lie within that range of one another. They should not depend on the order of the three, and averaging over the orders changed them by 0.75%. They should also sum to zero over any one atom, since moving the whole crystal costs nothing. The cut-off breaks that rule slightly, and restoring it changed them by 1.51%.

### Widths

A mode decays into two others, or merges with one, at a rate given by the golden rule, and its width is that rate over 2π. The sum runs over a mesh of 360 wave vectors, of which 181 are distinct, with tetrahedra for the conservation of energy. Natural isotopes add a width that doesn't depend on temperature. Widths here are full widths in THz, and a lifetime is τ = 1/(2π × width). These are the optical modes at Γ. The rule fails for a mode that is wider than its frequency, and overstates the isotopes' width in a flat branch. No separate long-range electric term is added to the phonons, so the splitting of longitudinal from transverse optical modes is missing at Γ and rough near it.

| Mode | THz | Width at 100 K | 300 K | 600 K | From isotopes | Lifetime at 300 K (ps) |
| --- | --- | --- | --- | --- | --- | --- |
| 4 | 2.85 | 0.0061 | 0.0316 | 0.0689 | 0.0000 | 5.03 |
| 5 | 3.40 | 0.0058 | 0.0310 | 0.0682 | 0.0000 | 5.13 |
| 6 | 3.66 | 0.0057 | 0.0358 | 0.0807 | 0.0001 | 4.43 |
| 7 | 4.12 | 0.0147 | 0.0746 | 0.1617 | 0.0001 | 2.13 |
| 8 | 4.53 | 0.0137 | 0.0754 | 0.1653 | 0.0000 | 2.11 |
| 9 | 4.71 | 0.0118 | 0.0674 | 0.1512 | 0.0001 | 2.36 |
| 10 | 5.10 | 0.0137 | 0.0689 | 0.1506 | 0.0002 | 2.30 |
| 11 | 5.59 | 0.0140 | 0.0771 | 0.1708 | 0.0001 | 2.06 |
| 12 | 5.81 | 0.0092 | 0.0487 | 0.1102 | 0.0003 | 3.25 |
| 13 | 5.95 | 0.0194 | 0.0882 | 0.1940 | 0.0001 | 1.80 |
| 14 | 6.15 | 0.0114 | 0.0658 | 0.1494 | 0.0003 | 2.41 |
| 15 | 6.33 | 0.0171 | 0.0821 | 0.1807 | 0.0002 | 1.93 |
| 16 | 6.48 | 0.0151 | 0.0718 | 0.1584 | 0.0001 | 2.21 |
| 17 | 6.92 | 0.0198 | 0.0838 | 0.1822 | 0.0001 | 1.90 |
| 18 | 6.93 | 0.0206 | 0.0795 | 0.1704 | 0.0002 | 2.00 |
| 19 | 7.27 | 0.0222 | 0.1017 | 0.2254 | 0.0003 | 1.56 |
| 20 | 8.09 | 0.0322 | 0.1164 | 0.2470 | 0.0007 | 1.36 |
| 21 | 8.19 | 0.0222 | 0.0957 | 0.2097 | 0.0004 | 1.66 |
| 22 | 8.43 | 0.0439 | 0.1453 | 0.3061 | 0.0004 | 1.09 |
| 23 | 8.75 | 0.0283 | 0.0999 | 0.2128 | 0.0007 | 1.58 |
| 24 | 8.90 | 0.0427 | 0.1360 | 0.2845 | 0.0007 | 1.16 |
| 25 | 9.22 | 0.0231 | 0.0849 | 0.1836 | 0.0009 | 1.86 |
| 26 | 9.28 | 0.0615 | 0.1927 | 0.4034 | 0.0003 | 0.825 |
| 27 | 9.66 | 0.0365 | 0.1210 | 0.2552 | 0.0008 | 1.31 |
| 28 | 9.81 | 0.0452 | 0.1447 | 0.3049 | 0.0005 | 1.10 |
| 29 | 9.94 | 0.0381 | 0.1244 | 0.2622 | 0.0008 | 1.27 |
| 30 | 10.38 | 0.0319 | 0.1156 | 0.2485 | 0.0006 | 1.37 |
| 31 | 10.91 | 0.0661 | 0.1931 | 0.4010 | 0.0003 | 0.823 |
| 32 | 10.98 | 0.0378 | 0.1183 | 0.2488 | 0.0003 | 1.34 |
| 33 | 11.72 | 0.0784 | 0.2150 | 0.4374 | 0.0016 | 0.735 |
| 34 | 11.99 | 0.0499 | 0.1663 | 0.3612 | 0.0009 | 0.952 |
| 35 | 12.35 | 0.0512 | 0.1458 | 0.3015 | 0.0001 | 1.09 |
| 36 | 12.58 | 0.0916 | 0.2372 | 0.4866 | 0.0026 | 0.664 |
| 37 | 13.32 | 0.0853 | 0.2615 | 0.5410 | 0.0029 | 0.602 |
| 38 | 13.54 | 0.0874 | 0.2122 | 0.4255 | 0.0005 | 0.748 |
| 39 | 14.23 | 0.0843 | 0.2053 | 0.4127 | 0.0075 | 0.748 |
| 40 | 14.64 | 0.0812 | 0.2064 | 0.4157 | 0.0019 | 0.764 |
| 41 | 14.94 | 0.1155 | 0.2721 | 0.5415 | 0.0013 | 0.582 |
| 42 | 15.41 | 0.1103 | 0.2584 | 0.5090 | 0.0014 | 0.613 |
| 43 | 15.88 | 0.1091 | 0.2395 | 0.4674 | 0.0061 | 0.648 |
| 44 | 16.09 | 0.0882 | 0.2098 | 0.4156 | 0.0012 | 0.754 |
| 45 | 16.30 | 0.1013 | 0.2784 | 0.5708 | 0.0020 | 0.568 |
| 46 | 16.39 | 0.0966 | 0.2407 | 0.4842 | 0.0023 | 0.655 |
| 47 | 16.90 | 0.0846 | 0.1978 | 0.3925 | 0.0025 | 0.795 |
| 48 | 17.44 | 0.1133 | 0.2345 | 0.4493 | 0.0005 | 0.677 |
| 49 | 17.88 | 0.0995 | 0.2034 | 0.3903 | 0.0014 | 0.777 |
| 50 | 18.55 | 0.1001 | 0.2041 | 0.3894 | 0.0040 | 0.765 |
| 51 | 18.94 | 0.1431 | 0.2729 | 0.5103 | 0.0031 | 0.577 |
| 52 | 19.42 | 0.1268 | 0.2561 | 0.4867 | 0.0025 | 0.616 |
| 53 | 19.92 | 0.1271 | 0.2306 | 0.4254 | 0.0000 | 0.690 |
| 54 | 20.71 | 0.1409 | 0.2422 | 0.4388 | 0.0026 | 0.650 |
| 55 | 21.06 | 0.1936 | 0.3365 | 0.6072 | 0.0220 | 0.444 |
| 56 | 21.82 | 0.1560 | 0.2617 | 0.4685 | 0.0098 | 0.586 |
| 57 | 22.06 | 0.1938 | 0.3232 | 0.5762 | 0.0001 | 0.492 |
| 58 | 23.26 | 0.2059 | 0.3220 | 0.5630 | 0.0002 | 0.494 |
| 59 | 23.94 | 0.2758 | 0.4191 | 0.7263 | 0.0514 | 0.338 |
| 60 | 26.78 | 0.1351 | 0.1807 | 0.2974 | 0.0249 | 0.774 |

Over the whole mesh at 300 K, with the branches numbered by frequency and the means weighted by heat capacity:

| Branch | Mean THz | Heat capacity (kJ/(m³ K)) | Mean speed (km/s) | Mean width (THz) | Particle conductivity (mW/(m K)) |
| --- | --- | --- | --- | --- | --- |
| 1 | 2.10 | 58.8 | 1.708 | 0.0254 | 1110.2 |
| 2 | 2.51 | 58.6 | 2.020 | 0.0205 | 1577.2 |
| 3 | 2.95 | 58.3 | 1.623 | 0.0276 | 1135.1 |
| 4 | 3.29 | 58.2 | 1.505 | 0.0314 | 354.2 |
| 5 | 3.64 | 57.9 | 1.139 | 0.0414 | 235.2 |
| 6 | 3.97 | 57.6 | 0.845 | 0.0455 | 63.7 |
| 7 | 4.21 | 57.4 | 0.730 | 0.0490 | 52.6 |
| 8 | 4.47 | 57.1 | 0.748 | 0.0512 | 46.4 |
| 9 | 4.73 | 56.8 | 0.749 | 0.0524 | 41.7 |
| 10 | 5.02 | 56.5 | 0.814 | 0.0547 | 47.5 |
| 11 | 5.29 | 56.2 | 0.775 | 0.0616 | 37.6 |
| 12 | 5.56 | 55.8 | 0.767 | 0.0619 | 35.8 |
| 13 | 5.82 | 55.5 | 0.752 | 0.0687 | 29.0 |
| 14 | 6.06 | 55.1 | 0.755 | 0.0742 | 29.2 |
| 15 | 6.38 | 54.7 | 0.746 | 0.0775 | 25.6 |
| 16 | 6.64 | 54.3 | 0.796 | 0.0814 | 28.7 |
| 17 | 6.94 | 53.8 | 0.844 | 0.0854 | 29.7 |
| 18 | 7.27 | 53.3 | 0.868 | 0.0905 | 29.8 |
| 19 | 7.55 | 52.8 | 0.761 | 0.0954 | 20.7 |
| 20 | 7.83 | 52.4 | 0.648 | 0.1085 | 12.9 |
| 21 | 8.06 | 52.0 | 0.587 | 0.1121 | 10.6 |
| 22 | 8.35 | 51.5 | 0.700 | 0.1125 | 13.7 |
| 23 | 8.60 | 51.0 | 0.641 | 0.1308 | 10.1 |
| 24 | 8.88 | 50.5 | 0.665 | 0.1313 | 11.0 |
| 25 | 9.09 | 50.1 | 0.567 | 0.1319 | 7.8 |
| 26 | 9.30 | 49.7 | 0.510 | 0.1304 | 6.2 |
| 27 | 9.53 | 49.3 | 0.532 | 0.1296 | 6.7 |
| 28 | 9.80 | 48.8 | 0.585 | 0.1260 | 8.3 |
| 29 | 10.00 | 48.4 | 0.525 | 0.1382 | 5.9 |
| 30 | 10.33 | 47.7 | 0.653 | 0.1485 | 8.5 |
| 31 | 10.76 | 46.8 | 0.692 | 0.1483 | 9.5 |
| 32 | 11.18 | 46.0 | 0.560 | 0.1706 | 5.5 |
| 33 | 11.65 | 45.0 | 0.593 | 0.1804 | 5.5 |
| 34 | 12.11 | 44.0 | 0.582 | 0.1996 | 5.2 |
| 35 | 12.65 | 42.8 | 0.475 | 0.2196 | 2.9 |
| 36 | 12.93 | 42.2 | 0.605 | 0.1877 | 6.1 |
| 37 | 13.36 | 41.3 | 0.330 | 0.2274 | 1.3 |
| 38 | 13.80 | 40.3 | 0.637 | 0.2298 | 4.7 |
| 39 | 14.22 | 39.4 | 0.494 | 0.2153 | 3.2 |
| 40 | 14.80 | 38.1 | 0.753 | 0.2320 | 5.9 |
| 41 | 15.34 | 36.9 | 0.750 | 0.2394 | 5.6 |
| 42 | 15.64 | 36.3 | 0.584 | 0.2340 | 3.6 |
| 43 | 15.90 | 35.7 | 0.567 | 0.2223 | 3.4 |
| 44 | 16.20 | 35.0 | 0.777 | 0.2313 | 6.3 |
| 45 | 16.55 | 34.3 | 0.755 | 0.2364 | 5.4 |
| 46 | 16.86 | 33.6 | 0.923 | 0.2342 | 7.7 |
| 47 | 17.24 | 32.8 | 0.895 | 0.2329 | 7.4 |
| 48 | 17.71 | 31.8 | 0.693 | 0.2365 | 5.0 |
| 49 | 18.05 | 31.0 | 0.544 | 0.2261 | 3.3 |
| 50 | 18.47 | 30.2 | 0.733 | 0.2346 | 4.5 |
| 51 | 18.92 | 29.2 | 0.633 | 0.2625 | 3.1 |
| 52 | 19.53 | 28.0 | 0.777 | 0.2479 | 4.4 |
| 53 | 20.32 | 26.4 | 0.549 | 0.2419 | 2.6 |
| 54 | 20.88 | 25.3 | 0.397 | 0.3360 | 0.9 |
| 55 | 21.23 | 24.7 | 0.404 | 0.3447 | 0.9 |
| 56 | 21.87 | 23.5 | 0.463 | 0.3130 | 1.1 |
| 57 | 22.30 | 22.7 | 0.637 | 0.2967 | 2.1 |
| 58 | 22.91 | 21.6 | 0.591 | 0.2908 | 1.5 |
| 59 | 24.03 | 19.7 | 0.251 | 0.4706 | 0.2 |
| 60 | 27.06 | 15.1 | 0.739 | 0.1764 | 3.0 |

The heat capacity comes to 2.62 MJ/(m³ K), and the last column to 5.15 W/(m K). The mean mode moves at 0.77 km/s and has a width of 0.14 THz, against a mean spacing between branches of 27.53/60 = 0.46 THz. Weighted by the particle conductivity, the median speed is 3.07 km/s, the median lifetime 14 ps and the median mean free path 42 nm.

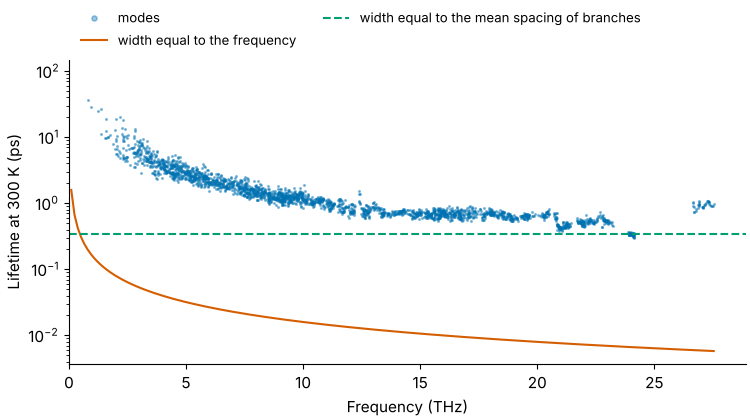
The lifetimes at 300 K of 2,500 modes of F3, picked at random from the mesh's distinct wave vectors. Modes below the dashed line overlap their neighbours, as do some above it where branches crowd. Below the solid line a mode would hardly oscillate, and none of those drawn lies there.

### The conductivity

Conductivities are in W/(m K). x, y and z are the Cartesian axes in which the conventional cell's unit vectors are a = (1.000, 0.000, 0.000), b = (0.053, 0.999, 0.000), c = (0.204, 0.166, 0.965).

| T (K) | xx | yy | zz | yz | xz | xy | Mean as particles | Mean between branches | Mean in total | Width ÷ frequency, capped at 100%, mean by heat capacity |
| --- | --- | --- | --- | --- | --- | --- | --- | --- | --- | --- |
| 50 | 87.913 | 103.179 | 104.369 | −7.831 | −7.137 | 3.315 | 98.485 | 0.003 | 98.487 | 0.1% |
| 100 | 22.222 | 26.648 | 25.918 | −1.762 | −1.340 | 1.042 | 24.891 | 0.038 | 24.929 | 0.3% |
| 150 | 11.666 | 13.988 | 13.527 | −0.866 | −0.620 | 0.575 | 12.951 | 0.110 | 13.061 | 0.5% |
| 200 | 7.886 | 9.420 | 9.100 | −0.561 | −0.397 | 0.408 | 8.610 | 0.192 | 8.802 | 0.8% |
| 300 | 4.946 | 5.850 | 5.681 | −0.326 | −0.241 | 0.275 | 5.153 | 0.339 | 5.492 | 1.3% |
| 400 | 3.748 | 4.390 | 4.302 | −0.230 | −0.183 | 0.217 | 3.700 | 0.447 | 4.147 | 1.8% |
| 500 | 3.100 | 3.602 | 3.564 | −0.177 | −0.153 | 0.184 | 2.897 | 0.525 | 3.422 | 2.2% |
| 600 | 2.694 | 3.108 | 3.104 | −0.145 | −0.134 | 0.162 | 2.386 | 0.583 | 2.969 | 2.7% |
| 750 | 2.305 | 2.637 | 2.667 | −0.113 | −0.116 | 0.140 | 1.890 | 0.646 | 2.536 | 3.4% |
| 900 | 2.055 | 2.334 | 2.385 | −0.092 | −0.105 | 0.125 | 1.567 | 0.691 | 2.258 | 4.1% |

At 300 K the principal values are 4.84, 5.43 and 6.21, and the terms between branches give 6% of the mean. From 300 to 600 K the mean goes as T to the power −0.89, where particles with a classical heat capacity would give −1. The value at 50 K hangs on few modes, and is the least sure.

With the heat capacity C, the mean conductivity gives the diffusivity κ/C, which sets how fast a change of temperature spreads, and the effusivity √(κC), which sets how much heat a surface takes up.

| T (K) | κ (W/(m K)) | C (MJ/(m³ K)) | Diffusivity (mm²/s) | Effusivity (W √s/(m² K)) |
| --- | --- | --- | --- | --- |
| 100 | 24.9 | 0.953 | 26.2 | 4870 |
| 300 | 5.49 | 2.62 | 2.10 | 3790 |
| 600 | 2.97 | 3.27 | 0.909 | 3110 |

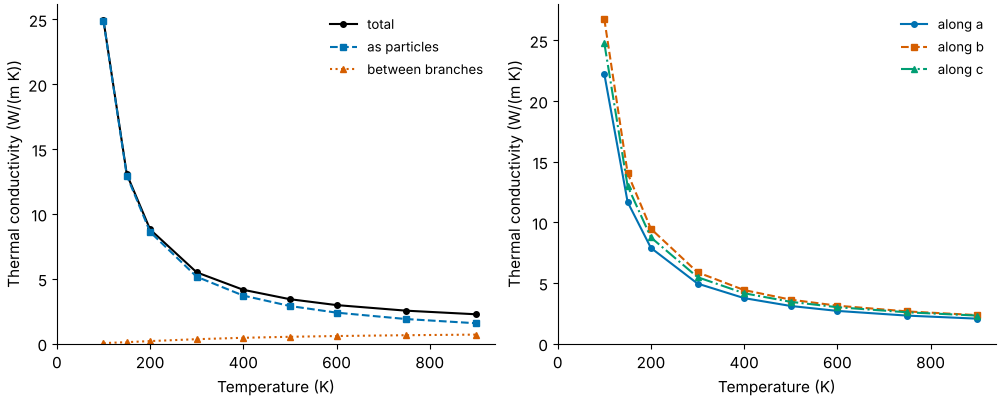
The lattice's thermal conductivity of F3, from the first run (on a mesh, with Lorentzian lines), as the mean over directions with its two parts (left), and in total along the conventional cell's axes (right).

### Which phonons carry it

| Frequency (THz) | Particle conductivity at 300 K (mW/(m K)) |
| --- | --- |
| 0.00 to 1.38 | 1252.3 |
| 1.38 to 2.75 | 2369.7 |
| 2.75 to 4.13 | 868.7 |
| 4.13 to 5.51 | 221.7 |
| 5.51 to 6.88 | 147.2 |
| 6.88 to 8.26 | 97.2 |
| 8.26 to 9.64 | 52.6 |
| 9.64 to 11.02 | 32.0 |
| 11.02 to 12.39 | 16.2 |
| 12.39 to 13.77 | 12.2 |
| 13.77 to 15.15 | 12.3 |
| 15.15 to 16.52 | 20.8 |
| 16.52 to 17.90 | 23.1 |
| 17.90 to 19.28 | 10.9 |
| 19.28 to 20.65 | 7.0 |
| 20.65 to 22.03 | 2.9 |
| 22.03 to 23.41 | 3.6 |
| 23.41 to 24.79 | 0.2 |
| 24.79 to 26.16 | 0.0 |
| 26.16 to 27.54 | 3.0 |

| Mean free path up to (nm) | Share of the particle conductivity |
| --- | --- |
| 0.48 | 0.6% |
| 0.96 | 2.8% |
| 1.9 | 6.5% |
| 3.9 | 11.7% |
| 7.7 | 18.0% |
| 15 | 28.1% |
| 31 | 42.7% |
| 62 | 55.9% |
| 124 | 73.9% |
| 247 | 93.5% |

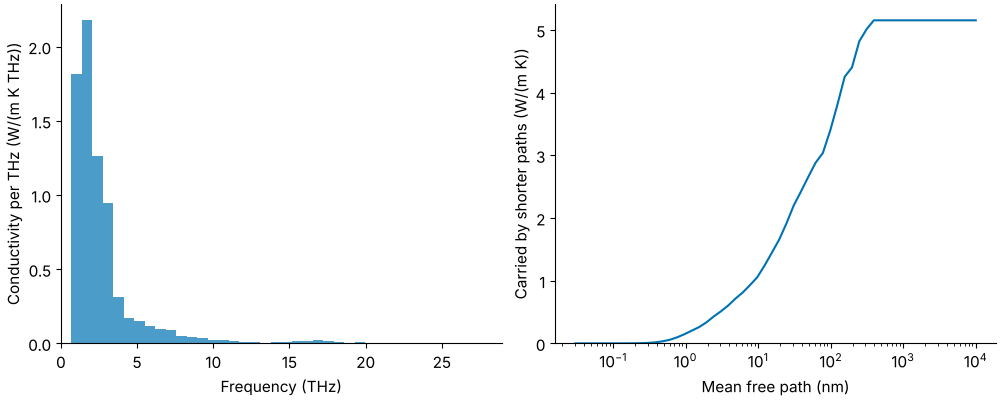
Which phonons of F3 carry the particle part of the conductivity at 300 K, by frequency (left) and accumulated over mean free path (right). Half of it comes from under 2.0 THz, and half from paths shorter than 42 nm.

Walls a distance L apart add a rate of about v/L to each mode. This is the mean conductivity with them, taking the terms between branches as unchanged, beside that of an isotopically pure crystal.

| T (K) | Large crystal | L = 10 nm | L = 30 nm | L = 100 nm | L = 1,000 nm | No isotopes |
| --- | --- | --- | --- | --- | --- | --- |
| 100 | 24.9 | 1.95 | 4.08 | 7.92 | 17.9 | 25.1 |
| 300 | 5.49 | 1.83 | 2.67 | 3.72 | 5.12 | 5.50 |
| 600 | 2.97 | 1.59 | 2.02 | 2.46 | 2.89 | 2.97 |

### Convergence

At 300 K, as means over directions in W/(m K):

| Run | Wave vectors | Range of the constants (Å) | As particles | Between branches | Total |
| --- | --- | --- | --- | --- | --- |
| Main | 360 | 4.78 | 5.153 | 0.339 | 5.492 |
| Coarser mesh | 126 | 4.78 | 4.310 | 0.340 | 4.650 |
| Coarser mesh and shorter range | 126 | 3.92 | 4.194 | 0.343 | 4.537 |

The bar below also uses the test against r²SCAN+rVV10 that was made for the thermal expansion, in which the potential's harmonic forces were 1.00 times DFT's, and its anharmonic ones 1.00 times.

The runs' differences give an error bar on the mean at 300 K. Where the finer mesh gives more, what a mesh misses is taken to go as its spacing. The particle part goes as the harmonic constants to the power 3.5, over the square of the cubic ones, and the coherence roughly as the root of the harmonic ones. Scaling each set to match DFT's forces gives the last two rows.

| Source | Arithmetic | Change (W/(m K)) |
| --- | --- | --- |
| Mesh, carried on to an endless one | (5.492 − 4.650)/(∛(360/126) − 1) | 2.010 |
| Range of the constants | 4.537 − 4.650 | −0.113 |
| The potential against DFT, in the particle part | 5.153 × (1.00²/1.00^3.5 − 1) | 0.000 |
| The potential against DFT, in the coherence | 0.339 × (1/√1.00 − 1) | 0.000 |

The root of the sum of their squares is 2.013 W/(m K).

A finite mesh misses the longest sound waves, and relaxation times treat collisions that keep the crystal momentum as if they resisted the flow. Both tend to make the value too low, and leaving out four-phonon scattering and defects makes it too high.

## The polymorph's values

At 300 K the mean is 5.5 ± 2.0 W/(m K). That bar is the mean's alone, and covers the mesh and the range of the third-order constants, and the potential's difference from DFT. It doesn't cover the harmonic supercell's size, four-phonon scattering, the shift of frequencies with temperature or defects, which may matter more.

At 300 K F3 conducts 4.95, 5.88 and 5.47 W/(m K) along its conventional axes a, b and c. Half of its particle part comes from mean free paths under 42 nm, and grains of 30 nm would bring the mean down to 2.67 W/(m K).

In F3 a coarser mesh changes the value at 300 K by −15%, so it isn't converged to better than that. The potential has no spins, so magnetic order, its heat capacity and its coupling to the lattice are left out. No separate long-range electric term is added to the phonons, so the splitting of longitudinal from transverse optical modes is missing at Γ and rough near it. The values are for a perfect crystal, and assume that the phase survives at each temperature.


